# Charges and bonding: Ba2AuF7, polymorph S1

The nominal charges in Ba2AuF7 are Ba +2, Au +3 and F -1.

It is one ordered structure, in space group C2/m.

Bader's analysis divides space at the surfaces across which the electron density has no gradient, so that each nucleus has a basin. The basins were found in the density of all electrons, rebuilt from the projector-augmented waves, with the weights of Yu and Trinkle in critic2. The smooth valence density was then added up in them, since a grid can't resolve the cusps at the nuclei.

The cell has 20 atoms, and these vectors in Å, which fix the axes x, y and z and all fractional coordinates: a₁ = (0.0000, 5.4201, 0.0000); a₂ = (-1.1519, 0.0000, 6.4918); a₃ = (9.2092, -2.7101, 0.0119). The density is that of r²SCAN+rVV10 in VASP at 600 eV, on a 5×4×3 mesh of k-points, and is tabulated on a grid of 80×96×144 points.

```
       N       E                     dE             d eps       ncg     rms          rms(c)
DAV:   1    -0.308928516098E+03   -0.30893E+03   -0.40754E+00 11272   0.177E+01    0.864E+00
DAV:   2    -0.308893111105E+03    0.35405E-01   -0.37645E-01 12200   0.888E+00    0.398E+00
DAV:   3    -0.308892881030E+03    0.23007E-03   -0.72145E-02 11848   0.172E+00    0.128E+00
DAV:   4    -0.308892040562E+03    0.84047E-03   -0.12427E-02 11912   0.147E+00    0.372E-01
DAV:   5    -0.308891961434E+03    0.79128E-04   -0.18553E-03 11760   0.401E-01    0.776E-02
DAV:   6    -0.308891915952E+03    0.45483E-04   -0.46576E-04 11872   0.153E-01    0.262E-02
DAV:   7    -0.308891904567E+03    0.11384E-04   -0.50339E-05  8216   0.811E-02    0.185E-02
DAV:   8    -0.308891896200E+03    0.83671E-05   -0.27178E-05  6336   0.541E-02    0.860E-03
DAV:   9    -0.308891895304E+03    0.89659E-06   -0.31422E-05  7192   0.413E-02
   1 F= -.30889190E+03 E0= -.30889190E+03  d E =-.936417E-72
```

This is critic2's table, with the atoms in order of atomic number. Volumes are in bohr³, each of 0.14818 Å³. The last column has the valence electrons in each basin, and the columns cp, ncp and mult, which label the sites, aren't used. Nor are Pop and Lap, the sums of the whole density and its Laplacian, which the cusps spoil.

```
* Integrated atomic properties
# Integrable properties 1 to 4
# Id   cp   ncp   Name  Z   mult     Volume            Pop             Lap          electrons
  1    1    1      F    9   --   1.01680835E+02  9.87673465E+00  1.29197104E-01  7.84339135E+00
  2    2    2      F    9   --   9.01768678E+01  1.02918969E+01 -1.71438362E-01  7.83655189E+00
  3    3    3      F    9   --   1.01703928E+02  9.95275310E+00  1.16097944E+00  7.83972068E+00
  4    4    3      F    9   --   1.01703927E+02  9.95266985E+00  1.16140469E+00  7.83972065E+00
  5    5    1      F    9   --   1.01680836E+02  9.87678048E+00  1.29120952E-01  7.84339138E+00
  6    6    4      F    9   --   9.56884186E+01  9.71947147E+00  1.90061046E-01  7.61757886E+00
  7    7    4      F    9   --   9.56884202E+01  9.71945618E+00  1.89882884E-01  7.61757901E+00
  8    8    5      F    9   --   9.09221876E+01  9.72334417E+00 -9.50156247E-02  7.59538410E+00
  9    9    5      F    9   --   9.09221882E+01  9.72329552E+00 -9.51936839E-02  7.59538418E+00
  10   10   4      F    9   --   9.61635717E+01  9.82228095E+00 -4.78993191E-01  7.62124689E+00
  11   11   4      F    9   --   9.61635714E+01  9.82254994E+00 -4.78582774E-01  7.62124684E+00
  12   12   2      F    9   --   9.01768678E+01  1.02920780E+01 -1.71791311E-01  7.83655189E+00
  13   13   5      F    9   --   9.04446639E+01  9.56833148E+00  6.62412881E-02  7.59176763E+00
  14   14   5      F    9   --   9.04446659E+01  9.56832393E+00  6.63668734E-02  7.59176782E+00
  15   15   6      Ba   56  --   1.53587558E+02  5.32413382E+01 -4.97870295E-01  8.28277805E+00
  16   16   7      Ba   56  --   1.54116689E+02  5.21052120E+01 -4.96945478E-01  8.28278550E+00
  17   17   6      Ba   56  --   1.53587556E+02  5.32416368E+01 -4.97529417E-01  8.28277799E+00
  18   18   7      Ba   56  --   1.54116687E+02  5.21046507E+01 -4.96504351E-01  8.28278543E+00
  19   19   8      Au   79  --   1.19122796E+02  7.19212494E+01  1.93349142E-01  1.74887927E+01
  20   20   8      Au   79  --   1.19122796E+02  7.19242632E+01  1.93261065E-01  1.74887927E+01
------------------------------------------------------------------------------------------------
  Sum                            2.18721503E+03  4.92448317E+02 -3.95741773E-12  1.75999996E+02
```

critic2 took 3.3 s, reading the grids included, with 16 threads (AMD EPYC).

The basins hold 176.000 of the cell's 176 valence electrons, and fill 324.11 of its 324.11 Å³. An atom's charge is the valence count that the calculation gives it, less the electrons N in its basin. Its radius is that of a sphere of the basin's volume.

| Site | Atoms | Fractional position | Valence | N | Charge (e) | Volume (Å³) | Radius (Å) |
| --- | --- | --- | --- | --- | --- | --- | --- |
| Ba1 | 2 | 0.421 0.219 0.841 | 10 | 8.283 | +1.717 | 22.76 | 1.76 |
| Ba2 | 2 | 0.920 0.705 0.839 | 10 | 8.283 | +1.717 | 22.84 | 1.76 |
| Au | 2 | 0.255 0.755 0.509 | 19 | 17.489 | +1.511 | 17.65 | 1.62 |
| F1 | 2 | 0.060 0.676 0.119 | 7 | 7.843 | -0.843 | 15.07 | 1.53 |
| F2 | 2 | 0.750 0.000 0.000 | 7 | 7.837 | -0.837 | 13.36 | 1.47 |
| F3 | 2 | 0.437 0.617 0.875 | 7 | 7.840 | -0.840 | 15.07 | 1.53 |
| F4 | 4 | 0.565 0.906 0.638 | 7 | 7.619 | -0.619 | 14.21 | 1.50 |
| F5 | 4 | 0.561 0.394 0.618 | 7 | 7.594 | -0.594 | 13.44 | 1.47 |

For an error bar the charges were found again in r²SCAN with lighter settings: 500 eV, a 2×2×2 mesh, a grid of 64×80×120 points and no rVV10.

```
* Integrated atomic properties
# Integrable properties 1 to 4
# Id   cp   ncp   Name  Z   mult     Volume            Pop             Lap          electrons
  1    1    1      F    9   --   1.01548424E+02  9.87475552E+00 -2.35302248E+00  7.84387274E+00
  2    2    2      F    9   --   9.03370728E+01  1.07899960E+01 -3.18797510E-01  7.83733675E+00
  3    3    3      F    9   --   1.01602994E+02  9.90257632E+00 -3.29808850E-01  7.84033695E+00
  4    4    3      F    9   --   1.01602993E+02  9.90251752E+00 -3.28173735E-01  7.84033692E+00
  5    5    1      F    9   --   1.01548425E+02  9.87481728E+00 -2.35325941E+00  7.84387276E+00
  6    6    4      F    9   --   9.57134492E+01  9.50549471E+00  2.55757085E-01  7.61688885E+00
  7    7    4      F    9   --   9.57134511E+01  9.50551268E+00  2.55648260E-01  7.61688902E+00
  8    8    5      F    9   --   9.08618422E+01  9.58062938E+00 -1.38492414E+00  7.59430068E+00
  9    9    5      F    9   --   9.08618429E+01  9.58065454E+00 -1.38461507E+00  7.59430075E+00
  10   10   4      F    9   --   9.62693845E+01  9.48658018E+00 -9.04961472E-01  7.62111424E+00
  11   11   4      F    9   --   9.62693842E+01  9.48663521E+00 -9.04675016E-01  7.62111418E+00
  12   12   2      F    9   --   9.03370729E+01  1.07903228E+01 -3.19358721E-01  7.83733675E+00
  13   13   5      F    9   --   9.03418162E+01  9.46421861E+00  2.63454408E-01  7.59030105E+00
  14   14   5      F    9   --   9.03418186E+01  9.46422287E+00  2.63795293E-01  7.59030127E+00
  15   15   6      Ba   56  --   1.53692970E+02  5.33259620E+01  2.61645953E+00  8.28289611E+00
  16   16   7      Ba   56  --   1.54284465E+02  5.23335915E+01  2.18161306E+00  8.28314439E+00
  17   17   6      Ba   56  --   1.53692969E+02  5.33253261E+01  2.61595379E+00  8.28289606E+00
  18   18   7      Ba   56  --   1.54284463E+02  5.23311214E+01  2.18015017E+00  8.28314433E+00
  19   19   8      Au   79  --   1.18955096E+02  7.34433137E+01 -2.56577067E-02  1.74898052E+01
  20   20   8      Au   79  --   1.18955097E+02  7.34450650E+01 -2.55774886E-02  1.74898053E+01
------------------------------------------------------------------------------------------------
  Sum                            2.18721503E+03  4.95413313E+02 -3.14467202E-12  1.75999994E+02
```

critic2 took 1.8 s, reading the grids included, with 16 threads (AMD EPYC).

Then they were found with those settings in the hybrid HSE06.

```
       N       E                     dE             d eps       ncg     rms          rms(c)
DAV:   1    -0.120203104178E+03   -0.12020E+03   -0.41210E+00  1680   0.147E+01    0.978E+00
DAV:   2    -0.120250886325E+03   -0.47782E-01   -0.26257E-01  2184   0.456E+00    0.845E+00
DAV:   3    -0.120249859410E+03    0.10269E-02   -0.20988E-02  2104   0.146E+00    0.677E+00
DAV:   4    -0.120248551198E+03    0.13082E-02   -0.10589E-03   848   0.665E-01    0.536E+00
DAV:   5    -0.120248152132E+03    0.39907E-03   -0.33642E-03  1296   0.429E-01    0.403E+00
DAV:   6    -0.120247983685E+03    0.16845E-03   -0.82102E-04   872   0.325E-01    0.304E+00
DAV:   7    -0.120247880113E+03    0.10357E-03   -0.42739E-04   720   0.240E-01    0.220E+00
DAV:   8    -0.120247843098E+03    0.37015E-04   -0.33406E-04   720   0.252E-01    0.169E+00
DAV:   9    -0.120247842785E+03    0.31292E-06   -0.37748E-04   720   0.213E-01    0.117E+00
DAV:  10    -0.120247855533E+03   -0.12749E-04   -0.28947E-04   720   0.248E-01    0.973E-01
DAV:  11    -0.120247881117E+03   -0.25584E-04   -0.33880E-04   736   0.182E-01    0.681E-01
DAV:  12    -0.120247902444E+03   -0.21327E-04   -0.20329E-04   720   0.208E-01    0.538E-01
DAV:  13    -0.120247922139E+03   -0.19695E-04   -0.18561E-04   720   0.149E-01    0.378E-01
DAV:  14    -0.120247938512E+03   -0.16374E-04   -0.13461E-04   720   0.164E-01
   1 F= -.12024794E+03 E0= -.12024794E+03  d E =-.104798E-50
```

```
* Integrated atomic properties
# Integrable properties 1 to 4
# Id   cp   ncp   Name  Z   mult     Volume            Pop             Lap          electrons
  1    1    1      F    9   --   1.01941851E+02  9.88671870E+00 -2.35769721E+00  7.85504904E+00
  2    2    2      F    9   --   9.05605117E+01  1.08006336E+01 -2.51826194E-01  7.84737348E+00
  3    3    3      F    9   --   1.02033900E+02  9.91585970E+00  2.59554989E-01  7.85286369E+00
  4    4    3      F    9   --   1.02033834E+02  9.91580164E+00  2.61330303E-01  7.85286209E+00
  5    5    1      F    9   --   1.01941886E+02  9.88678014E+00 -2.35803461E+00  7.85505077E+00
  6    6    4      F    9   --   9.62155017E+01  9.51925706E+00  2.64695694E-01  7.63105635E+00
  7    7    4      F    9   --   9.62155959E+01  9.51927515E+00  2.64511769E-01  7.63105339E+00
  8    8    5      F    9   --   9.13121160E+01  9.59476284E+00 -1.34477558E+00  7.60885643E+00
  9    9    5      F    9   --   9.13122236E+01  9.59478796E+00 -1.34446906E+00  7.60885435E+00
  10   10   4      F    9   --   9.68033349E+01  9.50041030E+00 -1.05957820E+00  7.63534999E+00
  11   11   4      F    9   --   9.68032359E+01  9.50046527E+00 -1.05938750E+00  7.63535256E+00
  12   12   2      F    9   --   9.05604996E+01  1.08009605E+01 -2.52311428E-01  7.84737330E+00
  13   13   5      F    9   --   9.07439258E+01  9.47804550E+00  2.54133429E-01  7.60450959E+00
  14   14   5      F    9   --   9.07440269E+01  9.47805018E+00  2.54327081E-01  7.60450729E+00
  15   15   6      Ba   56  --   1.52928061E+02  5.33063246E+01  2.42476470E+00  8.26308526E+00
  16   16   7      Ba   56  --   1.53524249E+02  5.23138691E+01  1.95807424E+00  8.26322065E+00
  17   17   6      Ba   56  --   1.52927998E+02  5.33056904E+01  2.42394175E+00  8.26308263E+00
  18   18   7      Ba   56  --   1.53524185E+02  5.23114007E+01  1.95618832E+00  8.26321770E+00
  19   19   8      Au   79  --   1.17544033E+02  7.33906710E+01 -1.46791049E-01  1.74386377E+01
  20   20   8      Au   79  --   1.17544061E+02  7.33924255E+01 -1.46651438E-01  1.74386381E+01
------------------------------------------------------------------------------------------------
  Sum                            2.18721503E+03  4.95412190E+02 -9.05001074E-12  1.75999994E+02
```

The error bar is the root of the sum of the squares of the two changes in each element's mean. It covers the settings and the choice between these two functionals, and not the choice of how to divide space.

| Element | First run (e) | Lighter settings (e) | HSE06 (e) | ± |
| --- | --- | --- | --- | --- |
| Ba | +1.717 | +1.717 | +1.737 | 0.020 |
| Au | +1.511 | +1.510 | +1.561 | 0.051 |
| F | -0.707 | -0.706 | -0.719 | 0.013 |

Hirshfeld's rule divides space otherwise. It shares the density at each point among the atoms in proportion to their free, neutral densities, and usually gives smaller charges. Here it was applied to the smooth valence density of the first run.

```
* Integrated atomic properties
# Integrable properties 1 to 4
# Id   cp   ncp   Name  Z   mult     Volume            Pop             Lap          electrons
  1    1    1      F    9   --   6.26198132E+01  9.31122547E+00 -2.40225123E+00  7.27748950E+00
  2    2    2      F    9   --   5.86263893E+01  9.73007636E+00 -2.49629538E+00  7.27397165E+00
  3    3    3      F    9   --   6.30343085E+01  9.38807454E+00 -2.40523038E+00  7.27466692E+00
  4    4    3      F    9   --   6.30343085E+01  9.38798584E+00 -2.40524348E+00  7.27466146E+00
  5    5    1      F    9   --   6.26198132E+01  9.31127541E+00 -2.40224014E+00  7.27749363E+00
  6    6    4      F    9   --   6.52160957E+01  9.27556510E+00 -1.93746598E+00  7.17205463E+00
  7    7    4      F    9   --   6.52160951E+01  9.27556503E+00 -1.93741109E+00  7.17206996E+00
  8    8    5      F    9   --   6.43705844E+01  9.29534191E+00 -1.86091751E+00  7.16569031E+00
  9    9    5      F    9   --   6.43705802E+01  9.29529760E+00 -1.86090046E+00  7.16569472E+00
  10   10   4      F    9   --   6.52160372E+01  9.37471202E+00 -1.94347944E+00  7.17206145E+00
  11   11   4      F    9   --   6.52160366E+01  9.37497694E+00 -1.94350925E+00  7.17205733E+00
  12   12   2      F    9   --   5.86263836E+01  9.73025738E+00 -2.49630727E+00  7.27397159E+00
  13   13   5      F    9   --   6.43705168E+01  9.14393685E+00 -1.85159350E+00  7.16568038E+00
  14   14   5      F    9   --   6.43705209E+01  9.14394520E+00 -1.85153927E+00  7.16569645E+00
  15   15   6      Ba   56  --   2.49165180E+02  5.45667878E+01  5.96295975E+00  9.60740861E+00
  16   16   7      Ba   56  --   2.49077316E+02  5.34319665E+01  5.96948139E+00  9.60866374E+00
  17   17   6      Ba   56  --   2.49165180E+02  5.45670759E+01  5.96292900E+00  9.60739799E+00
  18   18   7      Ba   56  --   2.49077316E+02  5.34313933E+01  5.96944412E+00  9.60865176E+00
  19   19   8      Au   79  --   1.51911278E+02  7.27049219E+01  2.96478929E+00  1.82823066E+01
  20   20   8      Au   79  --   1.51911278E+02  7.27079359E+01  2.96478081E+00  1.82823069E+01
------------------------------------------------------------------------------------------------
  Sum                            2.18721503E+03  4.92448317E+02  1.49027457E-11  1.75999996E+02
```

critic2 took 7.8 s, reading the grids included, with 16 threads (AMD EPYC).

| Element | Valence | Mean N | Hirshfeld charge (e) | Bader charge (e) |
| --- | --- | --- | --- | --- |
| Ba | 10 | 9.608 | +0.392 | +1.717 |
| Au | 19 | 18.282 | +0.718 | +1.511 |
| F | 7 | 7.215 | -0.215 | -0.707 |

The nominal charges are oxidation states that were assumed with the composition, and not calculated, so they need not be this structure's. Against them the mean Bader charges are Ba +1.72 for +2 (86%), Au +1.51 for +3 (50%) and F -0.71 for -1 (71%).

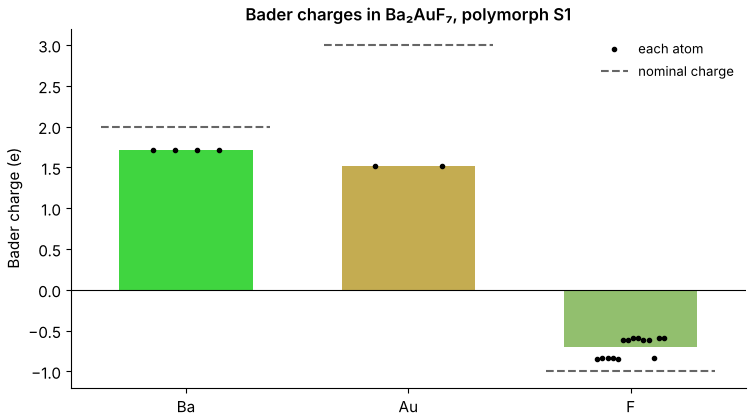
The Bader charge of each atom (dots) and each element's mean (bars), with the assumed nominal charges (dashed).

Neighbours are pairs with no third atom in the sphere that they span, and within 1.2 times either atom's nearest distance, with each distance scaled by the two covalent radii. A contact with under a fifth of the density of the densest one between the same elements is left out, as is one whose line dips twice. Along each pair's straight line the density of all electrons was interpolated, and its least value found. That lies close to the bond critical point of an unbent bond. It is low where closed shells touch, and higher where electrons are shared. Its place divides the distance into two radii.

| Pair | Distance (Å) | In the cell | Least density (e/Å³) | First radius (Å) | Second radius (Å) |
| --- | --- | --- | --- | --- | --- |
| Au–F5 | 1.928 | 4 | 0.948 | 1.02 | 0.91 |
| Au–F4 | 1.943 | 4 | 0.902 | 1.03 | 0.91 |
| Ba1–F3 | 2.589 | 2 | 0.239 | 1.42 | 1.17 |
| Ba2–F1 | 2.601 | 2 | 0.233 | 1.43 | 1.17 |
| Ba1–F2 | 2.605 | 4 | 0.228 | 1.43 | 1.17 |
| Ba2–F2 | 2.611 | 4 | 0.225 | 1.44 | 1.17 |
| Ba2–F1 | 2.618 | 2 | 0.224 | 1.44 | 1.18 |
| Ba1–F3 | 2.651 | 2 | 0.208 | 1.46 | 1.19 |
| Ba2–F3 | 2.801 | 4 | 0.148 | 1.54 | 1.26 |
| Ba1–F1 | 2.805 | 4 | 0.147 | 1.54 | 1.26 |
| Ba2–F4 | 2.818 | 4 | 0.135 | 1.58 | 1.24 |
| Ba1–F4 | 2.864 | 4 | 0.124 | 1.58 | 1.29 |
| Ba1–F5 | 2.875 | 4 | 0.117 | 1.61 | 1.26 |
| Ba2–F5 | 2.953 | 4 | 0.101 | 1.62 | 1.33 |

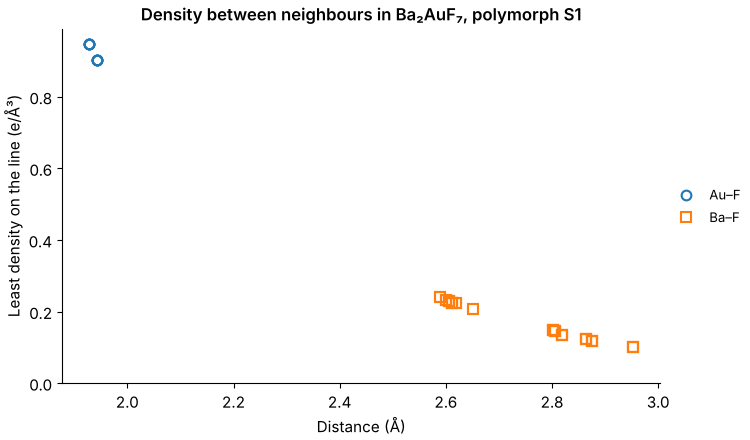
The least electron density on the straight line between each pair of neighbours, against their distance.

This is the density in e/Å³ along the densest contact of each pair of elements, against the share of the way from the first atom to the second.

| Share | Au–F, 1.93 Å | Ba–F, 2.59 Å |
| --- | --- | --- |
| 0.15 | 96.7 | 30 |
| 0.20 | 27.5 | 8.84 |
| 0.25 | 12.9 | 3.28 |
| 0.30 | 6.88 | 1.83 |
| 0.35 | 3.67 | 1.16 |
| 0.40 | 2.05 | 0.713 |
| 0.45 | 1.29 | 0.435 |
| 0.50 | 0.991 | 0.287 |
| 0.55 | 0.963 | 0.239 |
| 0.60 | 1.15 | 0.285 |
| 0.65 | 1.59 | 0.444 |
| 0.70 | 2.38 | 0.809 |
| 0.75 | 3.71 | 1.6 |
| 0.80 | 5.83 | 3.23 |
| 0.85 | 8.74 | 6.39 |

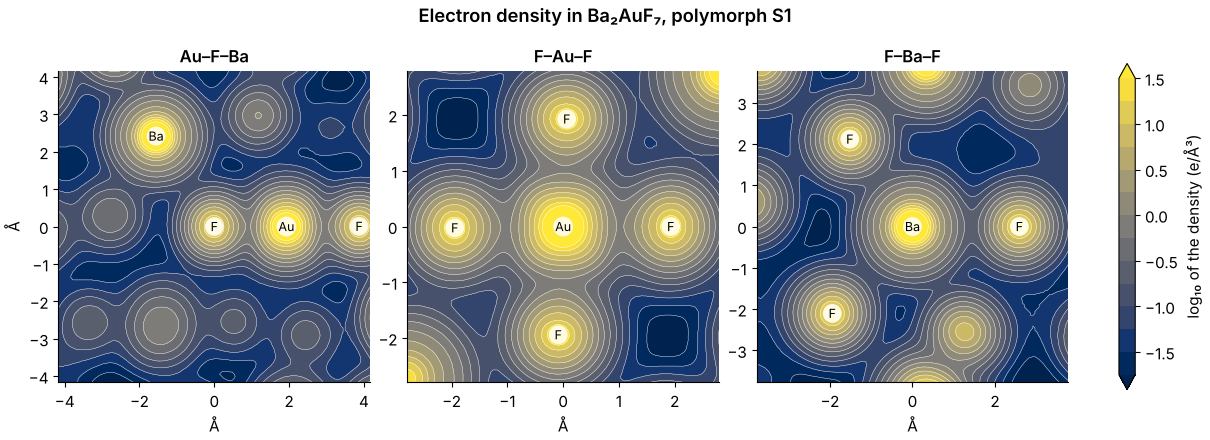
The density of all electrons in planes through Au–F–Ba, F–Au–F and F–Ba–F, with contours a quarter of a decade apart. Atoms within 0.35 Å of a plane are labelled.

The electron localisation function, ELF, is near 1 where electrons pair, 0.5 in a uniform gas, and near 0 between closed shells. It was found from the smooth valence orbitals on a grid of 32×40×60 points, so it is only qualitative near a nucleus, and means nothing inside the cores. These are its values along the same lines.

| Share | Au–F | Ba–F |
| --- | --- | --- |
| 0.25 | 0.55 | 0.87 |
| 0.30 | 0.47 | 0.89 |
| 0.35 | 0.36 | 0.89 |
| 0.40 | 0.25 | 0.79 |
| 0.45 | 0.18 | 0.51 |
| 0.50 | 0.18 | 0.20 |
| 0.55 | 0.30 | 0.07 |
| 0.60 | 0.53 | 0.17 |
| 0.65 | 0.72 | 0.43 |
| 0.70 | 0.78 | 0.71 |
| 0.75 | 0.76 | 0.82 |

| Pair | Mean ELF where the density is least |
| --- | --- |
| Au–F | 0.23 |
| Ba–F | 0.05 |

Its maxima above 0.6 that lie over 0.45 Å from every nucleus mark bonding pairs, lone pairs, or the closed outer shell of an anion or a cation. One this close to a heavy atom can lie inside its core. In a void with almost no density the function is unreliable. Those over 0.5 Å beyond the nearest atom's covalent radius aren't listed. This is the highest beside each site.

| Nearest site | ELF | Fractional position | Distance (Å) | Next nearest | Its distance (Å) |
| --- | --- | --- | --- | --- | --- |
| Ba2 | 0.92 | 0.094 0.175 0.183 | 0.86 | F4 | 2.27 |
| Ba1 | 0.91 | 0.625 0.900 0.167 | 0.81 | F2 | 2.10 |
| F5 | 0.87 | 0.125 0.375 0.583 | 0.56 | Au | 2.11 |
| F4 | 0.87 | 0.625 0.900 0.600 | 0.55 | Au | 2.11 |
| F3 | 0.84 | 0.625 0.325 0.150 | 0.55 | Ba2 | 2.45 |
| F1 | 0.84 | 0.094 0.750 0.150 | 0.53 | Ba1 | 2.62 |
| F2 | 0.84 | 0.812 0.975 0.967 | 0.54 | Ba2 | 2.16 |
| Au | 0.69 | 0.156 0.750 0.517 | 0.56 | F4 | 1.59 |

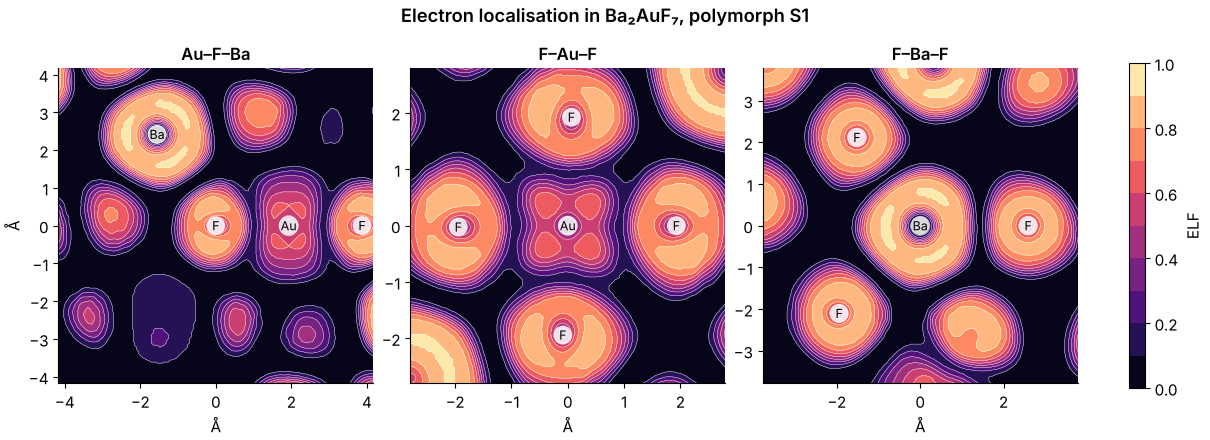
The electron localisation function of the valence electrons in planes through Au–F–Ba, F–Au–F and F–Ba–F. Atoms within 0.35 Å of a plane are labelled, and values inside their cores mean nothing. Any specks or ragged edges where the density is low are numerical noise.

VASP averages an electron's electrostatic energy in the smooth density over a small sphere round each nucleus. Between atoms of one element, a lower energy tends to bind the core electrons more tightly. It isn't a core level, which also feels exchange and correlation, and the true shape of the atom's own shells inside its sphere. So calculated core levels can split by more or less. These are VASP's values in eV, with the atoms in order of atomic number.

```
 average (electrostatic) potential at core
       1-117.5271       2-117.5126       3-117.6098       4-117.6098       5-117.5271
       6-120.1404       7-120.1398       8-119.9638       9-119.9635      10-120.1399
      11-120.1402      12-117.5126      13-119.9639      14-119.9634      15 -87.4909
      16 -87.4978      17 -87.4908      18 -87.4978      19 -98.8865      20 -98.8865
```

| Site | Energy at the core (eV) | Below the element's mean (eV) | Madelung potential of the Bader charges (V) | Of the nominal charges (V) |
| --- | --- | --- | --- | --- |
| Ba1 | -87.491 | 0.00 | -15.00 | -18.60 |
| Ba2 | -87.498 | 0.00 | -15.00 | -18.56 |
| Au | -98.886 | 0.00 | -15.11 | -27.08 |
| F1 | -117.527 | -1.45 | +7.52 | +7.85 |
| F2 | -117.513 | -1.47 | +7.34 | +7.49 |
| F3 | -117.610 | -1.37 | +7.52 | +7.87 |
| F4 | -120.140 | +1.16 | +7.03 | +12.73 |
| F5 | -119.964 | +0.98 | +6.37 | +12.21 |

The Madelung potentials are Ewald sums over point charges at the other nuclei. A higher one binds electrons more tightly, but it leaves out the atom's own charge and the shapes of its neighbours, so it need not follow small shifts. Their energy, E = ½ Σ qV, is -5.47 eV per atom with the Bader charges and -11.43 with the nominal ones.
